# The orderings of ZnFeNiI6 on framework F2

The nominal charges in ZnFeNiI6 are Zn +2, Fe +2, Ni +2 and I -1. This lists ways in which its elements can be arranged on one framework, each relaxed, atoms and cell together. These energies come from a learned interatomic potential, not from DFT, and are for static structures at zero pressure.

Framework F2 was taken from state S29. In its cell of 36 atoms, Fe, Ni and Zn share sites, which gives 34650 arrangements. With the shared sites taken as alike it has space group Cm, and 2 symmetry operations map the cell on itself. 892 distinct ones were relaxed. A lattice cluster expansion proposed most of them, by importance sampling, but every energy is the potential's own.

The mean cell, in Å and degrees: a 8.028, b 8.025, c 20.874, α 87.5, β 98.1, γ 119.6
Its other atoms, in fractional coordinates:
I 0.434 0.263 0.395
I 0.538 0.584 0.243
I 0.163 0.116 0.557
I 0.135 0.902 0.073
I 0.637 0.902 0.073
I 0.740 0.223 0.922
I 0.538 0.083 0.242
I 0.497 0.887 0.760
I 0.491 0.377 0.734
I 0.678 0.114 0.582
I 0.240 0.221 0.921
I 0.433 0.765 0.395
I 0.935 0.764 0.395
I 0.038 0.084 0.243
I 0.664 0.617 0.557
I 0.636 0.403 0.074
I 0.136 0.402 0.073
I 0.240 0.722 0.922
I 0.039 0.584 0.242
I 0.994 0.385 0.759
I 0.992 0.877 0.734
I 0.179 0.614 0.582
I 0.741 0.721 0.921
I 0.933 0.265 0.396
The shared sites:
1 0.438 0.561 0.997
2 0.438 0.062 0.998
3 0.736 0.924 0.319
4 0.236 0.924 0.319
5 0.515 0.295 0.618
6 0.798 0.052 0.698
7 0.938 0.061 0.997
8 0.938 0.562 0.998
9 0.236 0.424 0.319
10 0.736 0.424 0.319
11 0.016 0.795 0.618
12 0.297 0.554 0.699

Each line gives the elements on the shared sites in that order, the space group before relaxing if it isn't P1, the number of arrangements that symmetry makes the same as this one, the relaxed volume in Å³/atom, and the energy in meV per atom above the lowest state of ZnFeNiI6 that the search found. These are the 100 lowest of the 892, in no order.

Ni Ni Fe Fe Zn Zn Ni Ni Fe Fe Zn Zn, Cm, ×1, 32.75, +0.8
Fe Ni Ni Fe Zn Zn Fe Ni Ni Fe Zn Zn, Cm, ×1, 32.77, +2.1
Fe Fe Ni Zn Zn Zn Fe Ni Ni Ni Zn Fe, ×2, 32.81, +12.8
Zn Ni Ni Ni Fe Zn Fe Ni Fe Fe Zn Zn, ×2, 32.72, +12.9
Fe Fe Zn Ni Zn Zn Fe Ni Ni Ni Fe Zn, ×2, 32.71, +12.3
Fe Ni Zn Fe Zn Fe Ni Ni Fe Ni Zn Zn, ×2, 32.72, +12.7
Fe Ni Fe Ni Zn Zn Ni Fe Ni Fe Zn Zn, ×2, 32.78, +1.9
Zn Ni Ni Fe Fe Zn Fe Ni Fe Ni Zn Zn, ×2, 32.70, +12.9
Ni Ni Fe Fe Zn Fe Zn Ni Fe Ni Zn Zn, ×2, 32.72, +12.3
Ni Ni Fe Zn Zn Zn Ni Ni Fe Fe Fe Zn, ×2, 32.77, +12.4
Ni Fe Fe Ni Zn Zn Fe Ni Fe Ni Zn Zn, ×2, 32.70, +1.5
Zn Ni Fe Ni Zn Zn Fe Ni Ni Fe Fe Zn, ×2, 32.71, +12.9
Fe Ni Fe Fe Zn Zn Ni Ni Ni Fe Zn Zn, ×2, 32.76, +1.7
Zn Ni Fe Ni Fe Zn Ni Ni Fe Fe Zn Zn, ×2, 32.70, +12.3
Fe Ni Ni Zn Zn Zn Fe Fe Ni Ni Fe Zn, ×2, 32.82, +12.8
Fe Ni Zn Ni Zn Zn Fe Fe Ni Ni Zn Fe, ×2, 32.71, +12.3
Fe Ni Fe Zn Zn Zn Fe Ni Ni Ni Zn Fe, ×2, 32.71, +12.9
Ni Ni Ni Fe Fe Zn Zn Ni Fe Fe Zn Zn, ×2, 32.79, +12.9
Ni Ni Fe Ni Zn Zn Ni Fe Fe Fe Zn Zn, ×2, 32.80, +1.7
Fe Ni Ni Ni Zn Zn Fe Fe Ni Fe Zn Zn, ×2, 32.79, +1.7
Fe Fe Ni Ni Zn Zn Fe Ni Zn Ni Zn Fe, ×2, 32.71, +12.3
Ni Ni Fe Fe Zn Zn Ni Ni Fe Zn Fe Zn, ×2, 32.76, +12.4
Ni Ni Fe Ni Fe Zn Fe Ni Zn Fe Zn Zn, ×2, 32.71, +12.7
Fe Fe Ni Ni Zn Fe Zn Fe Ni Ni Zn Zn, ×2, 32.79, +12.5
Ni Ni Zn Fe Zn Zn Ni Ni Fe Fe Fe Zn, ×2, 32.77, +12.5
Fe Ni Ni Fe Zn Zn Fe Fe Ni Ni Zn Zn, ×2, 32.80, +1.7
Ni Ni Fe Fe Zn Fe Ni Ni Zn Fe Zn Zn, ×2, 32.76, +12.5
Ni Ni Fe Fe Zn Zn Ni Fe Fe Ni Zn Zn, ×2, 32.79, +1.7
Ni Fe Fe Fe Zn Zn Ni Fe Ni Ni Zn Zn, ×2, 32.90, +2.6
Ni Ni Fe Fe Zn Zn Ni Ni Zn Fe Zn Fe, ×2, 32.78, +12.5
Fe Ni Fe Ni Zn Zn Fe Ni Fe Ni Zn Zn, Cm, ×1, 32.60, +1.0
Fe Ni Ni Fe Zn Zn Ni Fe Fe Ni Zn Zn, ×2, 32.80, +1.9
Ni Ni Fe Ni Zn Fe Fe Ni Fe Zn Zn Zn, ×2, 32.70, +12.8
Fe Ni Ni Ni Zn Fe Zn Fe Fe Ni Zn Zn, ×2, 32.72, +12.7
Fe Ni Fe Zn Zn Fe Fe Ni Ni Ni Zn Zn, ×2, 32.72, +12.9
Ni Fe Fe Ni Zn Zn Ni Fe Ni Fe Zn Zn, ×2, 32.91, +2.6
Fe Ni Ni Zn Fe Zn Fe Fe Ni Ni Zn Zn, ×2, 32.81, +12.8
Ni Ni Zn Fe Zn Fe Fe Ni Fe Ni Zn Zn, ×2, 32.71, +12.7
Ni Fe Ni Fe Zn Zn Fe Ni Ni Fe Zn Zn, ×2, 32.89, +2.6
Ni Fe Ni Fe Zn Zn Fe Fe Ni Ni Zn Zn, ×2, 32.86, +2.2
Ni Zn Fe Ni Zn Zn Ni Ni Fe Fe Zn Fe, ×2, 32.83, +12.9
Fe Ni Fe Ni Zn Zn Zn Fe Ni Ni Zn Fe, ×2, 32.73, +12.7
Fe Fe Ni Ni Fe Zn Zn Ni Fe Ni Zn Zn, ×2, 32.72, +12.7
Fe Ni Zn Ni Zn Zn Ni Ni Fe Fe Zn Fe, ×2, 32.70, +12.7
Zn Fe Ni Ni Zn Zn Fe Ni Fe Ni Zn Fe, ×2, 32.71, +12.7
Fe Ni Ni Fe Zn Zn Ni Ni Fe Fe Zn Zn, ×2, 32.78, +1.7
Ni Ni Fe Fe Zn Zn Ni Zn Fe Ni Fe Zn, ×2, 32.80, +12.9
Ni Fe Ni Ni Zn Zn Fe Fe Ni Fe Zn Zn, ×2, 32.88, +2.3
Ni Fe Fe Fe Zn Zn Ni Ni Ni Fe Zn Zn, ×2, 32.87, +2.2
Ni Ni Fe Fe Zn Zn Ni Fe Ni Fe Zn Zn, ×2, 32.87, +2.3
Zn Ni Fe Ni Zn Fe Fe Ni Ni Fe Zn Zn, ×2, 32.72, +12.9
Fe Ni Fe Zn Zn Zn Ni Ni Fe Ni Fe Zn, ×2, 32.70, +12.8
Zn Ni Fe Fe Fe Zn Ni Ni Ni Fe Zn Zn, ×2, 32.79, +12.8
Fe Ni Fe Ni Zn Zn Ni Ni Fe Fe Zn Zn, ×2, 32.70, +1.1
Fe Ni Ni Ni Zn Zn Fe Fe Fe Ni Zn Zn, ×2, 32.70, +1.1
Ni Ni Fe Fe Zn Fe Ni Ni Fe Zn Zn Zn, ×2, 32.78, +12.4
Ni Fe Fe Ni Zn Zn Fe Fe Ni Ni Zn Zn, ×2, 32.79, +1.7
Ni Ni Fe Fe Zn Zn Ni Ni Zn Fe Fe Zn, ×2, 32.75, +12.5
Fe Ni Fe Ni Zn Fe Zn Ni Fe Ni Zn Zn, ×2, 32.62, +12.4
Ni Ni Ni Fe Zn Zn Fe Fe Ni Fe Zn Zn, ×2, 32.88, +2.6
Ni Ni Fe Ni Zn Zn Zn Ni Fe Fe Fe Zn, ×2, 32.71, +12.4
Fe Fe Ni Ni Zn Zn Ni Ni Fe Fe Zn Zn, ×2, 32.80, +1.9
Ni Ni Fe Fe Zn Fe Zn Ni Ni Fe Zn Zn, ×2, 32.78, +12.9
Fe Ni Ni Ni Zn Fe Fe Fe Zn Ni Zn Zn, ×2, 32.71, +12.3
Ni Ni Fe Fe Zn Zn Ni Zn Fe Ni Zn Fe, ×2, 32.82, +12.9
Fe Ni Ni Ni Zn Zn Fe Ni Fe Fe Zn Zn, ×2, 32.68, +1.5
Ni Fe Ni Fe Zn Zn Ni Fe Ni Fe Zn Zn, Cm, ×1, 32.96, +3.2
Fe Ni Fe Ni Fe Zn Fe Ni Zn Ni Zn Zn, ×2, 32.61, +12.4
Ni Fe Fe Fe Zn Zn Fe Ni Ni Ni Zn Zn, ×2, 32.78, +1.8
Fe Fe Ni Ni Zn Fe Zn Ni Fe Ni Zn Zn, ×2, 32.72, +12.7
Fe Fe Ni Fe Zn Zn Ni Ni Fe Ni Zn Zn, ×2, 32.80, +2.0
Zn Fe Ni Ni Zn Zn Fe Ni Fe Ni Fe Zn, ×2, 32.71, +12.7
Fe Ni Ni Fe Zn Zn Fe Ni Fe Ni Zn Zn, ×2, 32.69, +1.5
Fe Ni Fe Ni Zn Zn Fe Fe Ni Ni Zn Zn, ×2, 32.70, +1.1
Ni Ni Fe Fe Fe Zn Zn Ni Fe Ni Zn Zn, ×2, 32.69, +12.3
Ni Ni Fe Ni Zn Fe Ni Zn Fe Fe Zn Zn, ×2, 32.81, +12.9
Fe Fe Fe Ni Zn Zn Ni Fe Ni Ni Zn Zn, ×2, 32.80, +1.7
Fe Ni Fe Ni Fe Zn Ni Ni Fe Zn Zn Zn, ×2, 32.69, +12.7
Ni Zn Fe Fe Fe Zn Ni Ni Fe Ni Zn Zn, ×2, 32.80, +12.8
Ni Ni Fe Ni Zn Fe Fe Fe Zn Ni Zn Zn, ×2, 32.71, +12.9
Fe Ni Zn Fe Fe Zn Ni Ni Fe Ni Zn Zn, ×2, 32.69, +12.7
Ni Ni Fe Ni Zn Zn Fe Ni Fe Fe Zn Zn, ×2, 32.71, +1.2
Fe Ni Ni Ni Zn Zn Fe Zn Fe Ni Fe Zn, ×2, 32.70, +12.7
Fe Ni Fe Ni Zn Zn Fe Ni Zn Ni Fe Zn, ×2, 32.61, +12.4
Ni Ni Fe Ni Zn Zn Fe Fe Fe Ni Zn Zn, ×2, 32.70, +1.5
Fe Fe Fe Fe Zn Zn Ni Ni Ni Ni Zn Zn, ×2, 32.80, +1.9
Fe Ni Fe Ni Zn Zn Zn Ni Fe Ni Zn Fe, ×2, 32.62, +12.4
Fe Fe Fe Ni Zn Fe Zn Ni Ni Ni Zn Zn, ×2, 32.72, +12.6
Zn Ni Fe Fe Zn Zn Fe Ni Ni Ni Zn Fe, ×2, 32.72, +12.9
Ni Ni Zn Ni Zn Zn Fe Ni Fe Fe Fe Zn, ×2, 32.70, +12.7
Ni Fe Fe Ni Zn Zn Ni Fe Fe Ni Zn Zn, Cm, ×1, 32.79, +2.2
Fe Fe Ni Ni Zn Zn Fe Fe Ni Ni Zn Zn, Cm, ×1, 32.77, +0.8
Ni Ni Fe Fe Zn Zn Ni Ni Fe Zn Zn Fe, ×2, 32.77, +12.4
Ni Ni Fe Ni Zn Zn Fe Ni Fe Zn Fe Zn, ×2, 32.69, +12.8
Fe Ni Fe Ni Fe Zn Zn Ni Ni Fe Zn Zn, ×2, 32.71, +12.9
Fe Fe Ni Ni Zn Zn Fe Ni Zn Ni Fe Zn, ×2, 32.72, +12.4
Ni Fe Ni Ni Zn Zn Fe Ni Fe Fe Zn Zn, ×2, 32.78, +2.0
Fe Fe Fe Ni Zn Zn Ni Ni Ni Fe Zn Zn, ×2, 32.79, +1.8
Fe Zn Ni Ni Fe Zn Fe Fe Ni Ni Zn Zn, ×2, 32.79, +12.4
Fe Ni Ni Zn Zn Zn Fe Fe Ni Ni Zn Fe, ×2, 32.81, +12.8

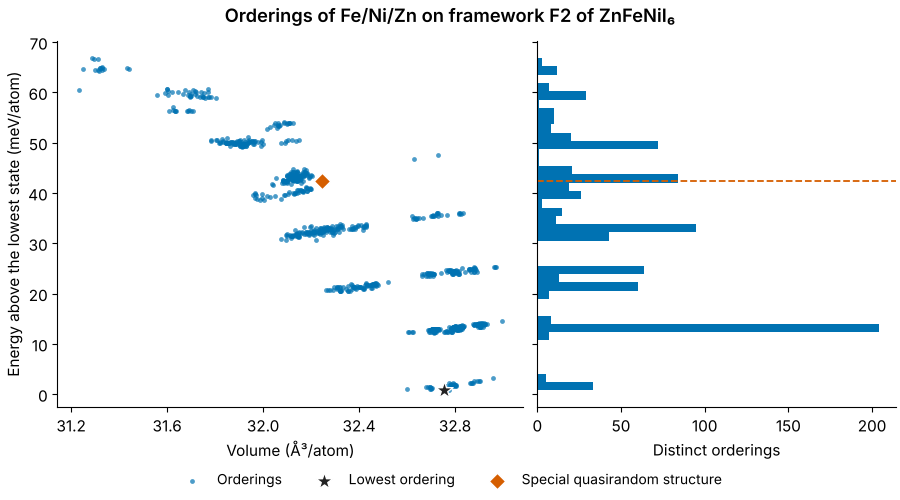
A sample of 892 orderings of Fe/Ni/Zn in the 36-atom cell of framework F2, weighted towards low energies, lies from +0.8 to +66.8 meV/atom once relaxed. The special quasirandom structure lies at +42.4.
